# The melt: density, structure, diffusion and viscosity: SrNb5Pt3, polymorph F1

SrNb5Pt3 is treated as an alloy, with no charges.

Classical molecular dynamics of the melt in a learned interatomic potential, with diffusion from mean squared displacements and viscosity from the Green–Kubo relation. A melt has no memory of a polymorph, so this holds for the composition. The box holds 216 atoms for 82 ps, so the melt cannot part into two liquids or lose a gas as a real one might, and diffusion in so small a box is somewhat too slow. The nuclei are classical, and the potential has no explicit electrons.

A box of 216 atoms was melted at 2786 K and drawn out into a cube. Copies were run at 1.05, 1.2 and 1.35 times 2050 K, a working value that was set from the runs on polymorph F1 and is not a melting point. Each settled for 12 ps and was measured for 20 ps at zero pressure, and then ran for 50 ps at its mean volume with a weak thermostat. The time step was 3 fs.

A run is left out if it swelled to over 2.5 times the volume of the crystal at rest, as when something boils off, or if its volume drifted steadily by over 6% from the first three tenths of the measured stretch to the last three. So is any run hotter than one that swelled.

| T (K) | Volume over the crystal's | Drift (%) | Kept |
| --- | --- | --- | --- |
| 2150 | 1.14 ± 0.01 | 0.8 | yes |
| 2460 | 1.17 ± 0.01 | 0.0 | yes |
| 2770 | 1.18 ± 0.01 | 0.9 | yes |

## Density and heat capacity

The enthalpy is measured from the crystal at rest, whose volume is 18.56 Å³ per atom. Errors are from five blocks, and are doubled, since a melt's blocks are correlated. The density is 1.66054 × 126.378/V, where 126.378 is the mean atomic mass.

| T set (K) | T found (K) | Enthalpy (meV/atom) | V (Å³/atom) | Density (g/cm³) |
| --- | --- | --- | --- | --- |
| 2150 | 2175 | 840.5 ± 10.9 | 21.25 ± 0.09 | 9.875 ± 0.043 |
| 2460 | 2437 | 931.6 ± 14.6 | 21.68 ± 0.03 | 9.679 ± 0.013 |
| 2770 | 2748 | 1047.3 ± 13.7 | 21.91 ± 0.08 | 9.579 ± 0.036 |

A melt that is still settling, or boiling, shows a drift. These are successive tenths of each measured stretch, as the enthalpy and V.

| Tenth | 2150 K | 2460 K | 2770 K |
| --- | --- | --- | --- |
| 1 | 813.0, 21.04 | 921.8, 21.81 | 1042.8, 21.78 |
| 2 | 837.1, 21.33 | 920.6, 21.61 | 1040.6, 21.81 |
| 3 | 821.8, 21.26 | 904.1, 21.55 | 1018.8, 21.88 |
| 4 | 840.2, 21.13 | 929.0, 21.76 | 1039.0, 21.89 |
| 5 | 832.8, 21.09 | 900.8, 21.72 | 1033.0, 21.86 |
| 6 | 852.5, 21.23 | 942.7, 21.69 | 1047.8, 21.95 |
| 7 | 851.1, 21.27 | 955.1, 21.72 | 1046.4, 21.86 |
| 8 | 854.2, 21.35 | 940.7, 21.69 | 1088.7, 22.25 |
| 9 | 854.5, 21.30 | 971.2, 21.83 | 1074.5, 22.02 |
| 10 | 847.3, 21.51 | 930.2, 21.44 | 1041.1, 21.78 |

A straight line's slope is Σ (T − T̄) y / Σ (T − T̄)², with the temperatures found, and its error is from the points' errors or their scatter, whichever is larger. With y = ln V the expansion is 8.65/164565 = 53 ± 12 × 10⁻⁶/K, and with y the enthalpy the heat capacity is 59455/164565 = 0.3613 meV/K per atom, or 4.19 ± 0.36 k.

## Structure

g(r) is the density of one element's atoms at a distance r from another's, over their mean density. It was gathered in steps of 0.05 Å, and is printed in steps of 0.1 Å from the first that isn't empty.

At 2150 K:

| r (Å) | Sr–Sr | Sr–Nb | Sr–Pt | Nb–Nb | Nb–Pt | Pt–Pt |
| --- | --- | --- | --- | --- | --- | --- |
| 2.15 | 0 | 0 | 0 | 0.01 | 0.01 | 0 |
| 2.25 | 0 | 0 | 0 | 0.04 | 0.07 | 0 |
| 2.35 | 0 | 0 | 0.01 | 0.22 | 0.46 | 0.10 |
| 2.45 | 0 | 0 | 0.05 | 0.64 | 1.38 | 0.37 |
| 2.55 | 0 | 0 | 0.21 | 1.28 | 2.47 | 0.97 |
| 2.65 | 0.03 | 0.01 | 0.63 | 1.98 | 3.24 | 1.58 |
| 2.75 | 0.08 | 0.04 | 1.30 | 2.64 | 3.38 | 1.77 |
| 2.85 | 0.15 | 0.06 | 2.06 | 3.00 | 3.00 | 1.87 |
| 2.95 | 0.53 | 0.19 | 2.54 | 2.99 | 2.47 | 1.45 |
| 3.05 | 0.75 | 0.32 | 2.90 | 2.75 | 1.89 | 1.21 |
| 3.15 | 1.04 | 0.45 | 2.89 | 2.46 | 1.45 | 0.99 |
| 3.25 | 1.68 | 0.65 | 2.57 | 2.04 | 1.11 | 0.74 |
| 3.35 | 2.38 | 0.72 | 2.21 | 1.69 | 0.86 | 0.66 |
| 3.45 | 3.24 | 0.79 | 1.81 | 1.31 | 0.67 | 0.57 |
| 3.55 | 3.48 | 0.85 | 1.47 | 1.08 | 0.53 | 0.59 |
| 3.65 | 4.16 | 0.80 | 1.34 | 0.83 | 0.44 | 0.58 |
| 3.75 | 4.21 | 0.75 | 1.06 | 0.68 | 0.43 | 0.59 |
| 3.85 | 4.14 | 0.68 | 0.90 | 0.59 | 0.43 | 0.70 |
| 3.95 | 3.81 | 0.64 | 0.81 | 0.58 | 0.46 | 0.72 |
| 4.05 | 3.54 | 0.57 | 0.67 | 0.55 | 0.50 | 0.80 |
| 4.15 | 3.41 | 0.48 | 0.59 | 0.55 | 0.56 | 0.88 |
| 4.25 | 3.12 | 0.46 | 0.57 | 0.61 | 0.66 | 0.93 |
| 4.35 | 2.49 | 0.43 | 0.54 | 0.75 | 0.76 | 1.04 |
| 4.45 | 2.28 | 0.42 | 0.53 | 0.81 | 0.87 | 1.07 |
| 4.55 | 1.99 | 0.42 | 0.53 | 0.97 | 0.98 | 1.16 |
| 4.65 | 1.70 | 0.44 | 0.47 | 1.11 | 1.09 | 1.20 |
| 4.75 | 1.69 | 0.47 | 0.52 | 1.25 | 1.18 | 1.22 |
| 4.85 | 1.47 | 0.51 | 0.56 | 1.35 | 1.20 | 1.24 |
| 4.95 | 1.33 | 0.59 | 0.64 | 1.43 | 1.25 | 1.19 |
| 5.05 | 1.32 | 0.64 | 0.70 | 1.43 | 1.25 | 1.23 |
| 5.15 | 1.18 | 0.71 | 0.74 | 1.47 | 1.26 | 1.23 |
| 5.25 | 1.16 | 0.79 | 0.80 | 1.46 | 1.25 | 1.23 |
| 5.35 | 1.33 | 0.83 | 0.88 | 1.41 | 1.26 | 1.20 |
| 5.45 | 1.32 | 0.90 | 0.94 | 1.38 | 1.22 | 1.16 |
| 5.55 | 1.40 | 0.91 | 0.99 | 1.33 | 1.20 | 1.06 |
| 5.65 | 1.25 | 0.93 | 1.06 | 1.25 | 1.13 | 1.04 |
| 5.75 | 1.35 | 0.92 | 1.09 | 1.21 | 1.09 | 0.99 |
| 5.85 | 1.44 | 0.95 | 1.11 | 1.13 | 1.03 | 0.93 |
| 5.95 | 1.45 | 0.90 | 1.13 | 1.07 | 0.98 | 0.88 |

At 2460 K:

| r (Å) | Sr–Sr | Sr–Nb | Sr–Pt | Nb–Nb | Nb–Pt | Pt–Pt |
| --- | --- | --- | --- | --- | --- | --- |
| 2.15 | 0 | 0 | 0 | 0.02 | 0.01 | 0 |
| 2.25 | 0 | 0 | 0 | 0.08 | 0.13 | 0.02 |
| 2.35 | 0 | 0 | 0.02 | 0.30 | 0.62 | 0.13 |
| 2.45 | 0 | 0 | 0.09 | 0.77 | 1.53 | 0.51 |
| 2.55 | 0.02 | 0.01 | 0.37 | 1.37 | 2.51 | 1.08 |
| 2.65 | 0 | 0.02 | 0.86 | 2.07 | 3.04 | 1.55 |
| 2.75 | 0.12 | 0.04 | 1.42 | 2.49 | 3.09 | 1.78 |
| 2.85 | 0.17 | 0.10 | 2.02 | 2.88 | 2.77 | 1.66 |
| 2.95 | 0.47 | 0.18 | 2.44 | 2.85 | 2.25 | 1.39 |
| 3.05 | 0.85 | 0.35 | 2.60 | 2.63 | 1.79 | 1.14 |
| 3.15 | 1.40 | 0.49 | 2.59 | 2.29 | 1.45 | 0.95 |
| 3.25 | 1.85 | 0.65 | 2.43 | 1.91 | 1.11 | 0.82 |
| 3.35 | 2.56 | 0.77 | 2.15 | 1.63 | 0.85 | 0.72 |
| 3.45 | 2.93 | 0.78 | 1.90 | 1.35 | 0.72 | 0.66 |
| 3.55 | 3.42 | 0.86 | 1.60 | 1.10 | 0.61 | 0.64 |
| 3.65 | 3.66 | 0.79 | 1.28 | 0.91 | 0.52 | 0.66 |
| 3.75 | 3.66 | 0.76 | 1.11 | 0.78 | 0.50 | 0.68 |
| 3.85 | 3.53 | 0.71 | 0.99 | 0.67 | 0.47 | 0.71 |
| 3.95 | 3.68 | 0.66 | 0.82 | 0.64 | 0.51 | 0.75 |
| 4.05 | 3.41 | 0.63 | 0.76 | 0.63 | 0.55 | 0.82 |
| 4.15 | 3.02 | 0.54 | 0.68 | 0.64 | 0.60 | 0.82 |
| 4.25 | 2.64 | 0.54 | 0.60 | 0.68 | 0.69 | 0.92 |
| 4.35 | 2.29 | 0.50 | 0.55 | 0.74 | 0.76 | 1.00 |
| 4.45 | 2.28 | 0.47 | 0.60 | 0.87 | 0.86 | 1.06 |
| 4.55 | 2.07 | 0.45 | 0.59 | 0.98 | 0.97 | 1.12 |
| 4.65 | 1.77 | 0.49 | 0.57 | 1.07 | 1.02 | 1.15 |
| 4.75 | 1.57 | 0.50 | 0.61 | 1.19 | 1.11 | 1.18 |
| 4.85 | 1.47 | 0.55 | 0.64 | 1.29 | 1.16 | 1.25 |
| 4.95 | 1.48 | 0.61 | 0.67 | 1.35 | 1.21 | 1.21 |
| 5.05 | 1.41 | 0.62 | 0.76 | 1.38 | 1.22 | 1.17 |
| 5.15 | 1.27 | 0.72 | 0.83 | 1.42 | 1.24 | 1.22 |
| 5.25 | 1.33 | 0.76 | 0.85 | 1.41 | 1.23 | 1.21 |
| 5.35 | 1.38 | 0.77 | 0.92 | 1.39 | 1.22 | 1.15 |
| 5.45 | 1.29 | 0.85 | 0.90 | 1.37 | 1.20 | 1.16 |
| 5.55 | 1.25 | 0.87 | 1.02 | 1.30 | 1.15 | 1.08 |
| 5.65 | 1.29 | 0.91 | 1.03 | 1.27 | 1.12 | 1.03 |
| 5.75 | 1.31 | 0.91 | 1.03 | 1.20 | 1.05 | 1.02 |
| 5.85 | 1.46 | 0.93 | 1.08 | 1.14 | 1.01 | 0.96 |
| 5.95 | 1.55 | 0.94 | 1.09 | 1.10 | 0.95 | 0.94 |

At 2770 K:

| r (Å) | Sr–Sr | Sr–Nb | Sr–Pt | Nb–Nb | Nb–Pt | Pt–Pt |
| --- | --- | --- | --- | --- | --- | --- |
| 2.15 | 0 | 0 | 0 | 0.03 | 0.01 | 0 |
| 2.25 | 0 | 0 | 0 | 0.12 | 0.16 | 0.03 |
| 2.35 | 0 | 0 | 0.02 | 0.39 | 0.64 | 0.18 |
| 2.45 | 0 | 0 | 0.16 | 0.84 | 1.62 | 0.59 |
| 2.55 | 0.02 | 0 | 0.35 | 1.49 | 2.49 | 1.12 |
| 2.65 | 0.04 | 0.02 | 0.88 | 2.11 | 2.95 | 1.55 |
| 2.75 | 0.09 | 0.04 | 1.37 | 2.48 | 2.93 | 1.70 |
| 2.85 | 0.24 | 0.12 | 2.11 | 2.68 | 2.55 | 1.63 |
| 2.95 | 0.47 | 0.23 | 2.53 | 2.72 | 2.20 | 1.39 |
| 3.05 | 0.94 | 0.35 | 2.63 | 2.42 | 1.78 | 1.07 |
| 3.15 | 1.66 | 0.53 | 2.59 | 2.17 | 1.40 | 0.94 |
| 3.25 | 1.91 | 0.65 | 2.42 | 1.89 | 1.13 | 0.84 |
| 3.35 | 2.30 | 0.75 | 2.04 | 1.62 | 0.89 | 0.73 |
| 3.45 | 2.83 | 0.88 | 1.80 | 1.33 | 0.74 | 0.70 |
| 3.55 | 3.33 | 0.84 | 1.57 | 1.16 | 0.65 | 0.65 |
| 3.65 | 3.35 | 0.79 | 1.34 | 0.95 | 0.59 | 0.68 |
| 3.75 | 3.52 | 0.79 | 1.16 | 0.84 | 0.53 | 0.67 |
| 3.85 | 3.60 | 0.74 | 0.93 | 0.72 | 0.53 | 0.72 |
| 3.95 | 3.32 | 0.70 | 0.94 | 0.66 | 0.54 | 0.75 |
| 4.05 | 3.11 | 0.64 | 0.79 | 0.64 | 0.58 | 0.81 |
| 4.15 | 2.91 | 0.60 | 0.74 | 0.66 | 0.61 | 0.85 |
| 4.25 | 2.70 | 0.55 | 0.68 | 0.71 | 0.68 | 0.89 |
| 4.35 | 2.40 | 0.53 | 0.67 | 0.77 | 0.75 | 0.95 |
| 4.45 | 1.89 | 0.52 | 0.66 | 0.88 | 0.85 | 1.05 |
| 4.55 | 1.78 | 0.51 | 0.61 | 0.97 | 0.92 | 1.10 |
| 4.65 | 1.66 | 0.50 | 0.63 | 1.05 | 1.02 | 1.12 |
| 4.75 | 1.56 | 0.55 | 0.66 | 1.15 | 1.08 | 1.16 |
| 4.85 | 1.45 | 0.57 | 0.71 | 1.27 | 1.13 | 1.21 |
| 4.95 | 1.44 | 0.61 | 0.73 | 1.31 | 1.16 | 1.20 |
| 5.05 | 1.50 | 0.67 | 0.76 | 1.33 | 1.19 | 1.15 |
| 5.15 | 1.18 | 0.73 | 0.83 | 1.40 | 1.21 | 1.19 |
| 5.25 | 1.21 | 0.77 | 0.87 | 1.38 | 1.22 | 1.20 |
| 5.35 | 1.28 | 0.83 | 0.92 | 1.37 | 1.20 | 1.16 |
| 5.45 | 1.36 | 0.84 | 0.96 | 1.32 | 1.19 | 1.15 |
| 5.55 | 1.30 | 0.90 | 0.98 | 1.29 | 1.11 | 1.06 |
| 5.65 | 1.27 | 0.93 | 1.04 | 1.24 | 1.11 | 1.06 |
| 5.75 | 1.31 | 0.88 | 1.03 | 1.17 | 1.05 | 1.06 |
| 5.85 | 1.32 | 0.91 | 1.03 | 1.12 | 1.02 | 0.96 |
| 5.95 | 1.40 | 0.92 | 1.08 | 1.07 | 0.96 | 0.93 |

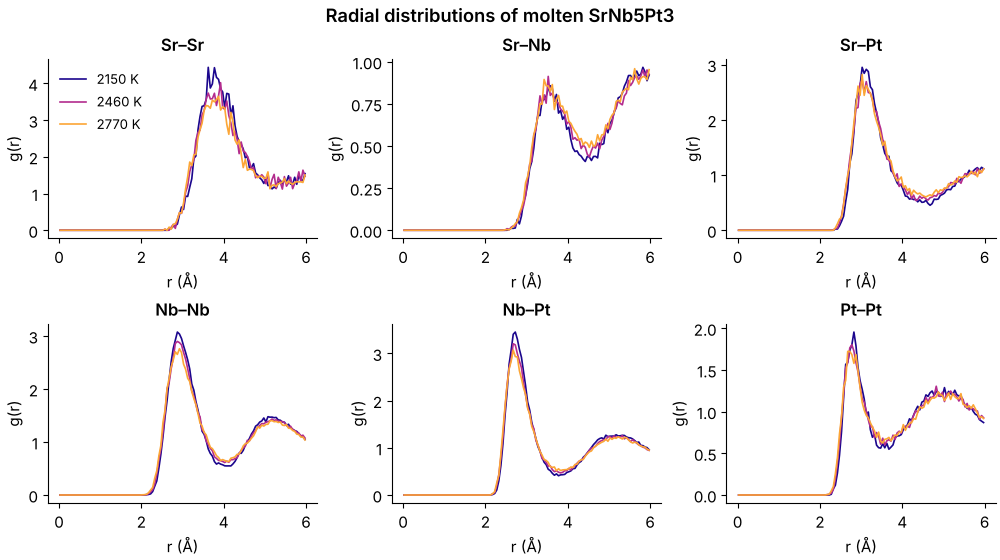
The radial distribution of each pair of elements in molten SrNb5Pt3, at 2150, 2460 and 2770 K.

The number of neighbours is the integral of 4πr²ρ g(r) out to the minimum after the first peak, on the finer steps. A peak under 0.8 doesn't count, and a pair is left out unless g(r), smoothed, then falls to under 1 and under 0.6 of the peak within the range gathered.

| T (K) | Pair | Peak (Å) | Height | Minimum (Å) | Of the second round the first | Of the first round the second |
| --- | --- | --- | --- | --- | --- | --- |
| 2150 | Sr–Nb | 3.58 | 0.9 | 4.45 | 4.09 | 0.82 |
| 2460 | Sr–Nb | 3.53 | 0.9 | 4.55 | 4.55 | 0.91 |
| 2770 | Sr–Nb | 3.43 | 0.9 | 4.55 | 4.71 | 0.94 |
| 2150 | Sr–Pt | 3.03 | 3.0 | 4.70 | 6.59 | 2.20 |
| 2460 | Sr–Pt | 3.03 | 2.7 | 4.65 | 6.48 | 2.16 |
| 2770 | Sr–Pt | 3.03 | 2.8 | 4.60 | 6.46 | 2.15 |
| 2150 | Nb–Nb | 2.88 | 3.1 | 4.10 | 8.71 | 8.71 |
| 2460 | Nb–Nb | 2.88 | 2.9 | 4.05 | 8.40 | 8.40 |
| 2770 | Nb–Nb | 2.93 | 2.8 | 4.10 | 8.46 | 8.46 |
| 2150 | Nb–Pt | 2.73 | 3.5 | 3.80 | 3.97 | 6.62 |
| 2460 | Nb–Pt | 2.68 | 3.2 | 3.85 | 3.91 | 6.52 |
| 2770 | Nb–Pt | 2.68 | 3.1 | 3.85 | 3.85 | 6.42 |
| 2150 | Pt–Pt | 2.83 | 2.0 | 3.70 | 2.36 | 2.36 |
| 2460 | Pt–Pt | 2.78 | 1.8 | 3.60 | 2.19 | 2.19 |
| 2770 | Pt–Pt | 2.68 | 1.7 | 3.55 | 2.10 | 2.10 |

## Diffusion

The mean squared displacement of Sr, in Å²:

| Time (ps) | 2150 K | 2460 K | 2770 K |
| --- | --- | --- | --- |
| 0.1 | 0.40 | 0.50 | 0.53 |
| 0.2 | 0.73 | 0.96 | 1.03 |
| 0.3 | 0.88 | 1.20 | 1.32 |
| 0.4 | 1.06 | 1.47 | 1.64 |
| 0.7 | 1.49 | 2.18 | 2.52 |
| 1.2 | 2.09 | 3.37 | 3.84 |
| 1.9 | 2.91 | 4.86 | 5.62 |
| 3.1 | 4.26 | 7.40 | 8.44 |
| 5.0 | 6.43 | 11.06 | 12.55 |
| 7.5 | 9.18 | 16.14 | 18.04 |
| 10.0 | 11.31 | 21.07 | 23.33 |
| 12.5 | 13.76 | 25.97 | 29.06 |
| 15.0 | 16.08 | 31.73 | 34.38 |
| 17.5 | 18.00 | 37.03 | 39.38 |
| 20.0 | 20.64 | 42.69 | 44.24 |

The mean squared displacement of Nb, in Å²:

| Time (ps) | 2150 K | 2460 K | 2770 K |
| --- | --- | --- | --- |
| 0.1 | 0.31 | 0.38 | 0.43 |
| 0.2 | 0.49 | 0.64 | 0.76 |
| 0.3 | 0.63 | 0.87 | 1.05 |
| 0.4 | 0.75 | 1.07 | 1.32 |
| 0.7 | 1.06 | 1.63 | 2.10 |
| 1.2 | 1.52 | 2.50 | 3.31 |
| 1.9 | 2.13 | 3.68 | 4.94 |
| 3.1 | 3.17 | 5.67 | 7.69 |
| 5.0 | 4.91 | 8.82 | 12.04 |
| 7.5 | 7.20 | 13.09 | 17.88 |
| 10.0 | 9.44 | 17.11 | 23.52 |
| 12.5 | 11.83 | 21.27 | 29.21 |
| 15.0 | 14.04 | 25.88 | 35.23 |
| 17.5 | 16.37 | 30.53 | 40.85 |
| 20.0 | 18.57 | 35.14 | 46.56 |

The mean squared displacement of Pt, in Å²:

| Time (ps) | 2150 K | 2460 K | 2770 K |
| --- | --- | --- | --- |
| 0.1 | 0.20 | 0.24 | 0.27 |
| 0.2 | 0.50 | 0.62 | 0.71 |
| 0.3 | 0.73 | 0.96 | 1.11 |
| 0.4 | 0.90 | 1.23 | 1.46 |
| 0.7 | 1.28 | 1.92 | 2.40 |
| 1.2 | 1.86 | 2.98 | 3.82 |
| 1.9 | 2.65 | 4.35 | 5.77 |
| 3.1 | 3.97 | 6.71 | 9.03 |
| 5.0 | 6.07 | 10.46 | 14.06 |
| 7.5 | 8.84 | 15.40 | 20.75 |
| 10.0 | 11.56 | 20.17 | 27.71 |
| 12.5 | 14.50 | 25.02 | 35.09 |
| 15.0 | 17.34 | 30.12 | 42.54 |
| 17.5 | 20.10 | 35.53 | 49.09 |
| 20.0 | 22.51 | 40.35 | 55.70 |

D is a sixth of the slope between a tenth and four tenths of the run, with an error from resampling the atoms. The table has it in 10⁻⁵ cm²/s, which is a tenth of an Å²/ps.

| Element | 2150 K | 2460 K | 2770 K |
| --- | --- | --- | --- |
| Sr | 1.54 ± 0.16 | 3.50 ± 0.47 | 3.53 ± 0.52 |
| Nb | 1.52 ± 0.10 | 2.91 ± 0.15 | 3.83 ± 0.28 |
| Pt | 1.84 ± 0.13 | 3.32 ± 0.26 | 4.66 ± 0.27 |

## Viscosity

The viscosity is V/kT times the integral of a shear stress's correlation with itself. Five independent shear stresses were followed, each in two halves of the run, and the error is the standard error of those ten. The table has the integral in mPa s against its upper limit.

| Limit (ps) | 2150 K | 2460 K | 2770 K |
| --- | --- | --- | --- |
| 0.2 | 3.71 ± 0.26 | 3.65 ± 0.24 | 2.95 ± 0.22 |
| 0.4 | 5.04 ± 0.49 | 4.57 ± 0.46 | 3.58 ± 0.35 |
| 0.6 | 5.79 ± 0.68 | 4.99 ± 0.63 | 3.87 ± 0.50 |
| 0.8 | 6.39 ± 0.85 | 5.23 ± 0.79 | 4.11 ± 0.58 |
| 1.0 | 6.80 ± 1.00 | 5.39 ± 0.93 | 4.23 ± 0.59 |
| 1.2 | 7.37 ± 1.16 | 5.61 ± 1.15 | 4.37 ± 0.65 |
| 1.4 | 8.00 ± 1.30 | 5.69 ± 1.32 | 4.57 ± 0.71 |
| 1.6 | 8.39 ± 1.52 | 5.93 ± 1.46 | 4.56 ± 0.74 |
| 1.8 | 8.68 ± 1.75 | 6.37 ± 1.59 | 4.52 ± 0.74 |
| 2.0 | 9.00 ± 1.95 | 6.68 ± 1.70 | 4.59 ± 0.72 |
| 2.2 | 9.23 ± 2.12 | 6.89 ± 1.84 | 4.66 ± 0.76 |
| 2.4 | 9.30 ± 2.20 | 7.22 ± 2.02 | 4.71 ± 0.79 |
| 2.6 | 9.46 ± 2.24 | 7.54 ± 2.21 | 4.81 ± 0.77 |
| 2.8 | 9.72 ± 2.26 | 7.73 ± 2.43 | 4.90 ± 0.79 |
| 3.0 | 9.68 ± 2.27 | 7.74 ± 2.58 | 4.85 ± 0.78 |
| 3.2 | 9.67 ± 2.20 | 7.84 ± 2.71 | 4.82 ± 0.77 |
| 3.4 | 9.82 ± 2.16 | 7.98 ± 2.92 | 4.86 ± 0.75 |
| 3.6 | 9.95 ± 2.19 | 7.93 ± 3.18 | 4.87 ± 0.76 |
| 3.8 | 10.02 ± 2.20 | 7.95 ± 3.49 | 4.80 ± 0.80 |
| 4.0 | 9.95 ± 2.20 | 8.13 ± 3.72 | 4.67 ± 0.88 |

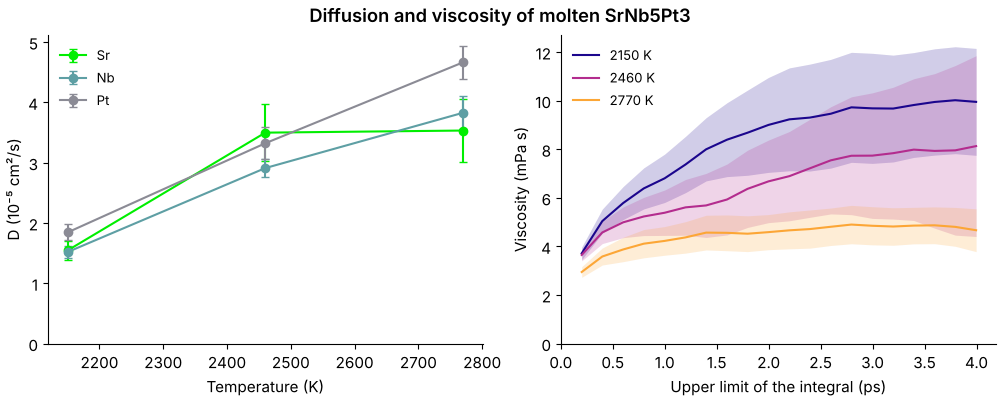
Each element's diffusion coefficient in molten SrNb5Pt3 against temperature (left), and the Green–Kubo integral of its shear stress with its standard error (right). Its noise grows with the limit, so a viscosity is read from the first stretch that rises by under 15%, if there is one, and leaves out any later drift.

Noise grows with the limit, so the value taken is the mean over the first stretch, from 0.6, 1, 1.4 or 2 ps to twice that, in which the integral rises by under 15%. Half that stretch's change is added to its error in quadrature. Failing such a stretch the last is used, and gives only a lower limit if the rise is larger than the error. At 2150 K it is 9.62 ± 2.23 mPa s, from 2 to 4 ps. At 2460 K it is 5.30 ± 0.93 mPa s, from 0.6 to 1.2 ps. At 2770 K it is 4.15 ± 0.63 mPa s, from 0.6 to 1.2 ps.
